# The orderings of KH2Pb2AuO4 on framework F3

The nominal charges in KH2Pb2AuO4 are K +1, H +1, Pb +2, Au +1 and O -2. This lists ways in which its elements can be arranged on one framework, each relaxed, atoms and cell together. These energies come from a learned interatomic potential, not from DFT, and are for static structures at zero pressure.

Framework F3 was taken from state S9. In its cell of 40 atoms, K and Au share sites, which gives 70 arrangements. With the shared sites taken as alike it has space group P21, and 2 symmetry operations map the cell on itself. Symmetry leaves 38 distinct ones, and all were relaxed. In 18 the atoms left the framework as they relaxed.

The mean cell, in Å and degrees: a 4.781, b 9.065, c 15.607, α 92.6, β 88.4, γ 90.1
Its other atoms, in fractional coordinates:
H 0.940 0.176 0.212
H 0.812 0.493 0.506
H 0.501 0.819 0.787
H 0.310 0.519 0.490
H 0.934 0.771 0.753
H 0.987 0.991 0.134
H 0.402 0.224 0.249
H 0.513 0.002 0.866
Pb 0.935 0.284 0.614
Pb 0.926 0.868 0.537
Pb 0.459 0.735 0.384
Pb 0.430 0.143 0.464
Pb 0.930 0.707 0.156
Pb 0.942 0.350 0.019
Pb 0.456 0.286 0.848
Pb 0.448 0.643 0.983
O 0.473 0.905 0.490
O 0.972 0.793 0.401
O 0.975 0.105 0.515
O 0.459 0.226 0.595
O 0.980 0.438 0.507
O 0.545 0.291 0.254
O 0.478 0.574 0.489
O 0.076 0.702 0.744
O 0.443 0.400 0.977
O 0.951 0.326 0.880
O 0.938 0.593 0.025
O 0.429 0.669 0.122
O 0.937 0.924 0.090
O 0.640 0.886 0.782
O 0.447 0.066 0.912
O 0.087 0.114 0.219
The shared sites:
1 0.976 0.976 0.318
2 0.909 0.384 0.352
3 0.396 0.615 0.643
4 0.422 0.021 0.683
5 0.966 0.534 0.816
6 0.993 0.950 0.903
7 0.483 0.038 0.099
8 0.434 0.459 0.184

Each line gives the elements on the shared sites in that order, the space group before relaxing if it isn't P1, the number of arrangements that symmetry makes the same as this one, the relaxed volume in Å³/atom, and the energy in meV per atom above the lowest state of KH2Pb2AuO4 that the search found. 

Au K Au K Au K K Au, ×2, 16.70, +33.5
Au Au K K Au Au K K, ×2, 17.34, +58.9
K Au Au K Au Au K K, ×2, 17.32, +74.5, left the framework
K K K K Au Au Au Au, P21, ×1, 17.02, +55.7
K Au Au Au Au K K K, ×2, 16.69, +55.8
Au K K Au K Au Au K, P21, ×1, 17.64, +60.5, left the framework
K K Au Au K Au Au K, ×2, 17.62, +94.7
K K K Au Au Au K Au, ×2, 16.58, +51.6
K K Au Au K Au K Au, ×2, 16.77, +65.6
Au K Au Au Au K K K, ×2, 16.92, +52.2
Au K K Au K Au K Au, ×2, 16.71, +38.4, left the framework
Au Au Au Au K K K K, P21, ×1, 16.99, +47.0
K K K Au Au Au Au K, ×2, 17.45, +75.5, left the framework
Au Au Au K K Au K K, ×2, 17.67, +63.3, left the framework
K Au Au K Au K K Au, P21, ×1, 16.82, +47.0, left the framework
K K Au K K Au Au Au, ×2, 17.36, +69.3, left the framework
Au K Au K Au K Au K, ×2, 17.60, +63.0, left the framework
Au K Au K Au Au K K, ×2, 18.04, +76.8
Au K K Au Au Au K K, ×2, 16.62, +57.2
Au K Au Au K K K Au, ×2, 16.76, +28.1
K K Au Au Au Au K K, ×2, 17.16, +96.6
K Au Au Au K Au K K, ×2, 17.20, +71.3, left the framework
K K Au Au Au K Au K, ×2, 17.42, +68.7, left the framework
Au K Au K K K Au Au, ×2, 17.00, +65.8
K K Au K Au Au Au K, ×2, 17.49, +89.5, left the framework
Au K K K Au Au Au K, ×2, 16.99, +62.1, left the framework
Au K Au K K Au K Au, ×2, 17.07, +51.2
K Au Au K K Au Au K, P21, ×1, 17.43, +76.0, left the framework
Au K K K Au Au K Au, ×2, 16.67, +33.3
K K Au K Au Au K Au, ×2, 17.21, +69.1
Au Au Au K Au K K K, ×2, 16.81, +52.3
K Au Au K K Au K Au, ×2, 17.41, +58.6, left the framework
K K Au K Au K Au Au, ×2, 17.78, +55.6, left the framework
Au K Au K K Au Au K, ×2, 18.20, +75.8, left the framework
Au K Au Au K K Au K, ×2, 17.48, +69.0, left the framework
K K Au Au Au K K Au, ×2, 16.80, +42.9
Au K Au Au K Au K K, ×2, 17.13, +69.5, left the framework
Au K K Au Au K K Au, P21, ×1, 16.10, +1.2

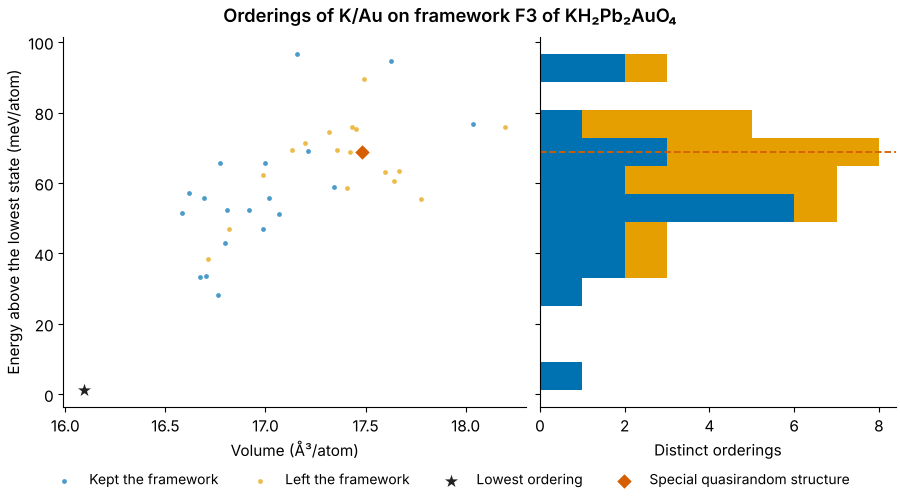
The 38 distinct orderings of K/Au in the 40-atom cell of framework F3 lie from +1.2 to +96.6 meV/atom once relaxed. The special quasirandom structure lies at +68.9. The mean over all arrangements is +60.9. In 18 the atoms left the framework.
